# Biaxial stretch: YbUCr2Se6, polymorph F2

The nominal charges in YbUCr2Se6 are Yb +3, U +3, Cr +3 and Se -2.

## Biaxial stretch of YbUCr2Se6, polymorph F2

The elastic constants hold for small strains. These calculations go further, to see what it would cost to hold the crystal to a larger substrate.

This polymorph has several orderings, and the values are for one of them: F2-1, 20 atoms in Pmma, standing for 86% of the weight at 300 K.

### The set-up

The settings and the unstrained structure are those of the elastic constants: VASP with plane waves up to 600 eV and r²SCAN+rVV10 with a Hubbard U of 3 eV on Cr's d shell (fitted to half of HSE06's gap), 4.1 eV on uranium's f shell (from linear response) and 9.2 eV on Yb's f shell (from linear response), in a cell of 20 atoms with a 7×3×2 k-mesh. To keep one filling of the open shells, each distorted cell's run starts in the cell that it came from, where it must give that cell's energy to 0.1 meV per atom, if need be by restarting from that cell's on-site density matrices. It then carries those orbitals over. There is no spin–orbit coupling. The spins are parallel, since no other order had been established for this structure in a cell of this size. Normal stresses first have the finite basis's offset taken off, which the strained cells put at 0.429 GPa, with tension positive, times the unstrained volume over the cell's own. The unstrained cell keeps a stress of -0.014 -0.042 -0.061 0.000 0.000 0.000 GPa, with tension positive and in the order xx, yy, zz, yz, xz, xy. All pressures, stresses and energies here are counted from the unstrained cell's. A gap is the least over the k-mesh, whose points are in the calculated cell's reciprocal vectors, so the true one may be smaller, or none. A relaxation starts from a guess in the open learned potential PET-OMat, as far as that stays near the start, and DFT takes it to forces under 10 meV/Å, or 20 after eight points. One that doesn't get there may end by repeating its best geometry. For each point the listings have VASP's last cycle, its energy in eV and its stress, and then the largest force. The stress is in kbar, in the order xx, yy, zz, xy, yz, zx, and is positive in compression, so a tenth of the mean of the first three is a pressure in GPa. The unstrained cell's last point was:

```
DAV:  14    -0.478376294133E+03    0.39545E-08   -0.80600E-08  5440   0.357E-03
   1 F= -.47837629E+03 E0= -.47837617E+03  d E =-.241510E-03  mag=    16.0000
  in kB      -4.14629    -3.86785    -3.67620     0.00000     0.00000     0.00000
```

The levels, in eV, are:

```
on the mesh  k = 0.0000 0.0000 0.0000  spin 1  highest filled 5.6440  lowest empty 5.7293
on the mesh  k = 0.4286 0.0000 0.5000  spin 1  highest filled 4.8698  lowest empty 5.7009
```

The gap is 5.7009 − 5.6440 = 0.0569 eV.

### As a strained film

The (0 0 1) planes are the lattice's most widely spaced, with the normal (0.00, 0.00, 1.00), and are the one orientation tried for a film. That plane is stretched equally in all directions, as a substrate would hold it, with a positive misfit for a stretch, while the atoms, the thickness and the tilt of the cell's third axis relax. The cell is bulk crystal, with no surface or interface.

At a misfit of +1.5% the points were:

```
the start, in the cell that it came from
   1 F= -.47837629E+03 E0= -.47837617E+03  d E =-.245270E-03  mag=    16.0007
point 1
DAV:  31    -0.478304616100E+03   -0.41626E-06   -0.14830E-06  8690   0.124E-02
   1 F= -.47830462E+03 E0= -.47830423E+03  d E =-.781063E-03  mag=    16.0066
  in kB     -21.68508   -21.49759    -4.73084     0.00000     0.00000     0.00000
  largest force 63.4 meV/Å
point 2
DAV:  20    -0.478305684082E+03    0.50510E-07   -0.51868E-06  9440   0.257E-02
   1 F= -.47830568E+03 E0= -.47830537E+03  d E =-.637876E-03  mag=    16.0221
  in kB     -19.15885   -20.29537    -4.06294     0.00000     0.00000    -0.00000
  largest force 43.8 meV/Å
point 3
DAV:  12    -0.478306052243E+03   -0.47949E-06   -0.62733E-06  8080   0.134E-02
   1 F= -.47830605E+03 E0= -.47830574E+03  d E =-.622672E-03  mag=    16.0232
  in kB     -18.41288   -19.39242    -2.54618     0.00000     0.00000     0.00000
  largest force 28.1 meV/Å
point 4
DAV:  13    -0.478306143212E+03    0.29252E-06   -0.59726E-06  9280   0.185E-02
   1 F= -.47830614E+03 E0= -.47830580E+03  d E =-.683738E-03  mag=    16.0172
  in kB     -21.14976   -21.75542    -4.95718     0.00000     0.00000    -0.00000
  largest force 63.7 meV/Å
point 5
DAV:  13    -0.478306137636E+03   -0.44108E-06   -0.55650E-06  8280   0.124E-02
   1 F= -.47830614E+03 E0= -.47830582E+03  d E =-.633070E-03  mag=    16.0219
  in kB     -16.81683   -17.81438    -1.30242     0.00000     0.00000     0.00000
  largest force 69.7 meV/Å
point 6
DAV:  12    -0.478306239364E+03   -0.24873E-06   -0.52230E-06  8170   0.140E-02
   1 F= -.47830624E+03 E0= -.47830591E+03  d E =-.651416E-03  mag=    16.0203
  in kB     -19.82754   -20.93817    -4.65517     0.00000     0.00000    -0.00000
  largest force 47.0 meV/Å
point 7
DAV:  12    -0.478306296445E+03   -0.66257E-06   -0.74962E-06 10100   0.160E-02
   1 F= -.47830630E+03 E0= -.47830596E+03  d E =-.672802E-03  mag=    16.0181
  in kB     -20.73797   -21.35286    -4.99305     0.00000     0.00000     0.00000
  largest force 47.4 meV/Å
point 8
DAV:  12    -0.478306209488E+03    0.48145E-06   -0.61682E-06  9360   0.148E-02
   1 F= -.47830621E+03 E0= -.47830588E+03  d E =-.663050E-03  mag=    16.0193
  in kB     -18.21712   -18.99840    -2.91932     0.00000     0.00000     0.00000
  largest force 60.9 meV/Å
point 9
DAV:  12    -0.478306127787E+03   -0.57667E-06   -0.69456E-06  7320   0.138E-02
   1 F= -.47830613E+03 E0= -.47830580E+03  d E =-.654657E-03  mag=    16.0204
  in kB     -19.25462   -19.73927    -2.80232     0.00000     0.00000    -0.00000
  largest force 30.2 meV/Å
point 10
DAV:   9    -0.478306285384E+03   -0.49311E-06   -0.46448E-06  9000   0.160E-02
   1 F= -.47830629E+03 E0= -.47830596E+03  d E =-.646361E-03  mag=    16.0209
  in kB     -19.29446   -20.14163    -3.49765     0.00000     0.00000     0.00000
  largest force 3.4 meV/Å
```

The last point's cell, positions and forces are:

```
  volume of cell :      444.73
      direct lattice vectors                 reciprocal lattice vectors
     0.000000000 -3.939064300  0.000000000    -0.000000000 -0.253867397 -0.000000000
    -9.593747900  0.000000000  0.000000000    -0.104234551 -0.000000000 -0.000000000
     0.000000000  0.000000000-11.768357578    -0.000000000 -0.000000000 -0.084973625

 POSITION                                       TOTAL-FORCE (eV/Angst)
 -----------------------------------------------------------------------------------
     -4.79687      0.00000      0.00000         0.000000     -0.000000     -0.000000
      0.00000     -1.96953     -5.88418         0.000000      0.000000     -0.000000
     -4.79687     -1.96953     -5.88418         0.000000      0.000000     -0.000000
      0.00000      0.00000      0.00000         0.000000     -0.000000     -0.000000
     -7.19531      0.00000    -10.99901         0.000000      0.000000     -0.001230
     -2.39844      0.00000     -0.76935         0.000000     -0.000000      0.001230
     -0.45508     -1.96953    -10.10396        -0.001718     -0.000000      0.000619
     -9.19537      0.00000     -7.53570         0.000890      0.000000      0.000454
     -4.39849      0.00000     -4.23266         0.000890      0.000000     -0.000454
     -5.25196     -1.96953     -1.66439        -0.001718      0.000000     -0.000619
     -7.19531     -1.96953     -4.98619         0.000000     -0.000000     -0.002106
     -2.39844     -1.96953     -6.78217         0.000000     -0.000000      0.002106
     -0.39838      0.00000     -4.23266        -0.000890     -0.000000     -0.000454
     -9.13867     -1.96953     -1.66439         0.001718      0.000000     -0.000619
     -4.34179     -1.96953    -10.10396         0.001718      0.000000      0.000619
     -5.19526      0.00000     -7.53570        -0.000890     -0.000000      0.000454
     -2.39844     -1.96953     -2.93498         0.000000      0.000000      0.003413
     -7.19531     -1.96953     -8.83338         0.000000     -0.000000     -0.003413
     -2.39844      0.00000     -8.94242         0.000000     -0.000000     -0.003444
     -7.19531      0.00000     -2.82593         0.000000     -0.000000      0.003444
 -----------------------------------------------------------------------------------
    total drift:                               -0.000000     -0.000000     -0.000000
```

Its bands cross the Fermi level, so it has no gap.

At a misfit of +3.0% the points were:

```
the start, in the cell that it came from
   1 F= -.47837629E+03 E0= -.47837617E+03  d E =-.246205E-03  mag=    16.0008
point 1
DAV:  43    -0.478106945829E+03   -0.27378E-06   -0.89362E-07  6730   0.104E-02
   1 F= -.47810695E+03 E0= -.47810673E+03  d E =-.437829E-03  mag=    16.1390
  in kB     -40.02448   -41.16909    -8.68687     0.00000     0.00000     0.00000
  largest force 120.1 meV/Å
point 2
DAV:  33    -0.478104360018E+03    0.13475E-06   -0.23882E-06  9350   0.110E-02
   1 F= -.47810436E+03 E0= -.47810414E+03  d E =-.443256E-03  mag=    16.1428
  in kB     -28.71134   -32.22215     2.19504     0.00000     0.00000    -0.00000
  largest force 87.9 meV/Å
point 3
DAV:  28    -0.478113459484E+03    0.30671E-06   -0.84562E-06 12550   0.329E-02
   1 F= -.47811346E+03 E0= -.47811329E+03  d E =-.343446E-03  mag=    16.1424
  in kB     -32.37435   -34.75639    -2.00232     0.00000     0.00000     0.00000
  largest force 32.8 meV/Å
point 4
DAV:  18    -0.478114219037E+03   -0.35830E-06   -0.27658E-06  7890   0.122E-02
   1 F= -.47811422E+03 E0= -.47811404E+03  d E =-.349634E-03  mag=    16.1417
  in kB     -35.22326   -37.65098    -5.42345     0.00000     0.00000     0.00000
  largest force 42.0 meV/Å
point 5
DAV:  20    -0.478113925533E+03   -0.27729E-07   -0.49859E-06 10250   0.173E-02
   1 F= -.47811393E+03 E0= -.47811374E+03  d E =-.361803E-03  mag=    16.1424
  in kB     -30.01545   -32.55211     0.20177     0.00000     0.00000     0.00000
  largest force 8.8 meV/Å
point 6
DAV:  11    -0.478114235192E+03   -0.50382E-06   -0.47080E-06  8600   0.143E-02
   1 F= -.47811424E+03 E0= -.47811405E+03  d E =-.378551E-03  mag=    16.1423
  in kB     -32.99559   -35.66143    -3.27970     0.00000     0.00000     0.00000
  largest force 30.5 meV/Å
point 7
DAV:  12    -0.478114182883E+03    0.67482E-06   -0.52706E-06  8240   0.159E-02
   1 F= -.47811418E+03 E0= -.47811399E+03  d E =-.380934E-03  mag=    16.1422
  in kB     -33.34177   -36.30622    -4.46062     0.00000     0.00000     0.00000
  largest force 41.7 meV/Å
point 8
DAV:  10    -0.478114366285E+03   -0.96271E-06   -0.98683E-06  9950   0.171E-02
   1 F= -.47811437E+03 E0= -.47811419E+03  d E =-.351658E-03  mag=    16.1420
  in kB     -32.62871   -35.08852    -2.72282     0.00000     0.00000     0.00000
  largest force 23.4 meV/Å
point 9
DAV:  11    -0.478114406896E+03   -0.58487E-06   -0.83364E-06  7950   0.154E-02
   1 F= -.47811441E+03 E0= -.47811423E+03  d E =-.356248E-03  mag=    16.1421
  in kB     -33.03506   -35.39546    -2.86921     0.00000     0.00000     0.00000
  largest force 46.6 meV/Å
point 10
DAV:  10    -0.478114478039E+03   -0.19619E-06   -0.70642E-06  7400   0.148E-02
   1 F= -.47811448E+03 E0= -.47811430E+03  d E =-.357945E-03  mag=    16.1420
  in kB     -33.06960   -35.54952    -3.38027     0.00000     0.00000    -0.00000
  largest force 6.6 meV/Å
```

The last point's cell, positions and forces are:

```
  volume of cell :      449.10
      direct lattice vectors                 reciprocal lattice vectors
     0.000000000 -3.997277000  0.000000000    -0.000000000 -0.250170303 -0.000000000
    -9.735527500  0.000000000  0.000000000    -0.102716571 -0.000000000 -0.000000000
     0.000000000  0.000000000-11.540408024    -0.000000000 -0.000000000 -0.086652049

 POSITION                                       TOTAL-FORCE (eV/Angst)
 -----------------------------------------------------------------------------------
     -4.86776      0.00000      0.00000         0.000000      0.000000      0.000000
      0.00000     -1.99864     -5.77020         0.000000     -0.000000      0.000000
     -4.86776     -1.99864     -5.77020         0.000000      0.000000      0.000000
      0.00000      0.00000      0.00000         0.000000      0.000000      0.000000
     -7.30165      0.00000    -10.83575         0.000000      0.000000     -0.001677
     -2.43388      0.00000     -0.70466         0.000000      0.000000      0.001677
     -0.45033     -1.99864     -9.89856         0.001252     -0.000000     -0.002894
     -9.34250      0.00000     -7.40210         0.001013      0.000000      0.001105
     -4.47474      0.00000     -4.13831         0.001013      0.000000     -0.001105
     -5.31810     -1.99864     -1.64185         0.001252     -0.000000      0.002894
     -7.30165     -1.99864     -4.88982         0.000000      0.000000     -0.001913
     -2.43388     -1.99864     -6.65058         0.000000      0.000000      0.001913
     -0.39303      0.00000     -4.13831        -0.001013     -0.000000     -0.001105
     -9.28520     -1.99864     -1.64185        -0.001252     -0.000000      0.002894
     -4.41743     -1.99864     -9.89856        -0.001252      0.000000     -0.002894
     -5.26079      0.00000     -7.40210        -0.001013      0.000000      0.001105
     -2.43388     -1.99864     -2.87750         0.000000     -0.000000      0.006566
     -7.30165     -1.99864     -8.66291         0.000000      0.000000     -0.006566
     -2.43388      0.00000     -8.80977         0.000000      0.000000      0.006001
     -7.30165      0.00000     -2.73064         0.000000      0.000000     -0.006001
 -----------------------------------------------------------------------------------
    total drift:                               -0.000000     -0.000000     -0.000000
```

Its bands cross the Fermi level, so it has no gap.

The stress that the unstrained cell keeps does work on any strain, which would favour one sign. So the strain energy is the energy less V₀ σ₀:ε, where ε is the whole strain of the relaxed cell. Together, the points are:

| misfit (%) | energy (meV/atom) | strain energy (meV/atom) | from the elastic tensor (meV/atom) | mean tension in the plane (GPa) | strain along the normal (%) | space group | gap (eV) | cell's moment (μB) | largest atom's moment (μB) |
| --- | --- | --- | --- | --- | --- | --- | --- | --- | --- |
| 0.0 | 0.00 | 0.00 | 0.00 | 0.000 | 0.00 | Pmma | 0.057 | 16.00 | 3.06 |
| 1.5 | 3.51 | 3.46 | 3.85 | 1.575 | -2.01 | Pmma | none | 16.02 | 3.11 |
| 3.0 | 13.09 | 13.00 | 15.39 | 3.038 | -3.91 | Pmma | none | 16.14 | 3.16 |

The elastic tensor gives this plane a biaxial modulus M of 124.4 GPa, an energy of M e² per volume, and a strain along the normal of -1.23 e. The strain energies depart from that as the response stops being linear.

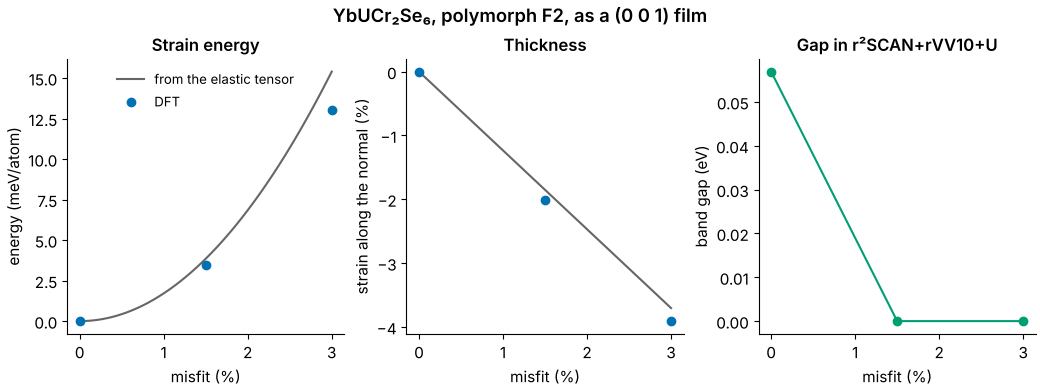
The strain energy of polymorph F2 when its (0 0 1) plane is stretched equally in all directions (left), and its strain along the normal (middle) and its gap in DFT (right). The grey lines are what the elastic tensor predicts.

The f shell of uranium has several self-consistent fillings. The unstrained cell's is what an unconstrained start gave, and need not be the lowest. Spin–orbit coupling would change both it and its coupling to strain.

These runs describe Yb²⁺ and U⁴⁺, the valence that HSE06 favours. With these Hubbard terms it is only metastable, and Yb³⁺ with U³⁺ lies lower.

### How far to trust it

These runs follow this polymorph alone, in its own cell and symmetry, so they would miss most transitions. A U was fitted to HSE06's gap or a share of it, and is held fixed under strain, so the gap at rest is no independent result, and only its changes are.

The optical calculation, with the same valences and U, reached a lower energy at the starting structure, so uranium's filling here is probably not the lowest. Several other starts failed to reach that state, so these runs weren't repeated in it.

## Warnings and later runs

These are from the report's output for this calculation, and apply here too.

warning: These runs describe Yb²⁺ and U⁴⁺, which need not be the lowest valence state.

warning: Another calculation, with the same valences and U, reached a lower energy at the starting structure, so uranium's filling here is probably not the lowest. Several other starts failed to reach that state, so these runs weren't repeated in it.
